# Inelastic neutron scattering: Li20Zr2Ti, polymorph F2

Li20Zr2Ti is treated as an alloy, with no charges.

The phonons here are calculated in the learned interatomic potential that was used for the structure search.

A neutron that creates a phonon loses that phonon's energy, so the scattering at each momentum transfer Q maps the spectrum. For one mode of angular frequency ω and eigenvector e, the strength is |Σ b·exp(−Q·U·Q/2)·(Q·e)/√m|²·(n + 1)·ħ/(2ω). Σ runs over the primitive cell's N atoms, b is the natural element's coherent scattering length in pymatgen's table, U the atom's mean square displacement, m its mass and n the mode's occupation. The dynamical matrix is taken at Q with the atoms' positions in its phases, so e already holds the phase factor through which the atoms interfere. S(Q, E) is the sum of the strengths in an energy bin, averaged over the directions of Q, and divided by N and by the bin's width. Modes under 0.1 THz are left out.

Polymorph F2's values are those of ordering F2-1 (P1, 46 atoms) alone. It stands for 100% of the weight at 300 K, which is its own and that of any other orderings that weren't calculated and are assigned to it. It is periodic, so disorder among the sites isn't included.

## Polymorph F2

The phonons are the learned potential's, from a supercell of 3266 atoms. In each of 40 shells of Q, 0.25 1/Å thick, 100 vectors were drawn at random. The table gives S(Q, E) in thousandths of fm² per meV and atom, averaged over ranges of Q in 1/Å. Empty rows are skipped. Below the optical modes the scattering comes from few of the vectors, and is the least sure. Warming fills the low modes, but its thermal factor also weakens every one-phonon line, so the warm spectrum can lie under the cold one at high energies.

| Energy (meV) | 20 K, Q 0 to 2 | 20 K, Q 2 to 4 | 20 K, Q 4 to 6 | 20 K, Q 6 to 8 | 20 K, Q 8 to 10 | 300 K, Q 2 to 10 |
| --- | --- | --- | --- | --- | --- | --- |
| 0.0 to 1.1 | 0.6 | 1.6 | 2.6 | 13.4 | 20.2 | 68.2 |
| 1.1 to 2.1 | 0.5 | 4.3 | 9.4 | 14.2 | 22.7 | 71.6 |
| 2.1 to 3.2 | 0.4 | 4.5 | 11.8 | 16.6 | 30.4 | 62.1 |
| 3.2 to 4.3 | 0.2 | 2.8 | 9.9 | 13.6 | 30.5 | 41.7 |
| 4.3 to 5.4 | 0.3 | 3.9 | 12.7 | 6.9 | 26.2 | 34.0 |
| 5.4 to 6.4 | 0.3 | 6.1 | 15.6 | 17.9 | 29.7 | 41.9 |
| 6.4 to 7.5 | 0.4 | 5.2 | 16.1 | 18.7 | 32.9 | 37.6 |
| 7.5 to 8.6 | 0.5 | 6.6 | 17.3 | 29.3 | 37.4 | 43.2 |
| 8.6 to 9.6 | 0.6 | 7.9 | 22.0 | 37.0 | 46.7 | 47.5 |
| 9.6 to 10.7 | 0.9 | 9.7 | 21.3 | 43.0 | 51.7 | 48.7 |
| 10.7 to 11.8 | 0.9 | 11.9 | 27.0 | 45.7 | 66.7 | 55.3 |
| 11.8 to 12.9 | 1.0 | 12.8 | 31.4 | 50.5 | 70.2 | 55.7 |
| 12.9 to 13.9 | 1.1 | 15.4 | 31.9 | 54.5 | 74.8 | 54.0 |
| 13.9 to 15.0 | 0.8 | 10.8 | 24.4 | 45.5 | 56.7 | 37.0 |
| 15.0 to 16.1 | 0.7 | 14.0 | 28.1 | 49.9 | 59.8 | 37.4 |
| 16.1 to 17.2 | 0.5 | 12.7 | 33.6 | 49.3 | 57.1 | 34.6 |
| 17.2 to 18.2 | 0.7 | 13.2 | 33.1 | 50.8 | 61.8 | 33.6 |
| 18.2 to 19.3 | 0.8 | 17.9 | 40.3 | 65.4 | 71.5 | 38.7 |
| 19.3 to 20.4 | 1.1 | 21.8 | 42.6 | 71.6 | 82.1 | 43.0 |
| 20.4 to 21.4 | 0.8 | 16.1 | 34.1 | 61.9 | 64.5 | 32.8 |
| 21.4 to 22.5 | 0.8 | 13.4 | 33.8 | 49.0 | 60.8 | 27.8 |
| 22.5 to 23.6 | 1.0 | 13.6 | 31.6 | 45.5 | 57.6 | 26.8 |
| 23.6 to 24.7 | 0.8 | 10.5 | 26.1 | 33.4 | 42.7 | 18.8 |
| 24.7 to 25.7 | 0.8 | 9.9 | 21.6 | 31.6 | 39.0 | 16.3 |
| 25.7 to 26.8 | 0.9 | 10.9 | 21.7 | 32.0 | 43.2 | 17.4 |
| 26.8 to 27.9 | 1.3 | 10.6 | 26.1 | 36.1 | 47.9 | 18.7 |
| 27.9 to 28.9 | 1.7 | 9.5 | 24.5 | 37.9 | 44.0 | 16.9 |
| 28.9 to 30.0 | 1.7 | 8.0 | 22.4 | 29.4 | 35.5 | 12.1 |
| 30.0 to 31.1 | 1.8 | 8.4 | 20.6 | 26.6 | 31.5 | 11.0 |
| 31.1 to 32.2 | 2.1 | 8.5 | 19.2 | 25.7 | 28.4 | 10.3 |
| 32.2 to 33.2 | 1.8 | 8.6 | 20.3 | 25.8 | 30.1 | 10.4 |
| 33.2 to 34.3 | 1.9 | 7.5 | 16.6 | 22.8 | 24.0 | 8.8 |
| 34.3 to 35.4 | 1.9 | 7.3 | 14.9 | 23.5 | 25.3 | 8.4 |
| 35.4 to 36.5 | 2.0 | 8.5 | 19.3 | 27.0 | 30.9 | 10.1 |
| 36.5 to 37.5 | 2.7 | 9.3 | 19.9 | 30.3 | 32.3 | 10.3 |
| 37.5 to 38.6 | 3.8 | 12.2 | 23.8 | 34.9 | 41.3 | 12.5 |
| 38.6 to 39.7 | 3.8 | 12.8 | 28.2 | 43.7 | 46.3 | 14.4 |
| 39.7 to 40.7 | 2.6 | 8.6 | 19.1 | 28.0 | 27.9 | 9.5 |
| 40.7 to 41.8 | 0.4 | 1.2 | 2.7 | 4.4 | 3.4 | 1.4 |

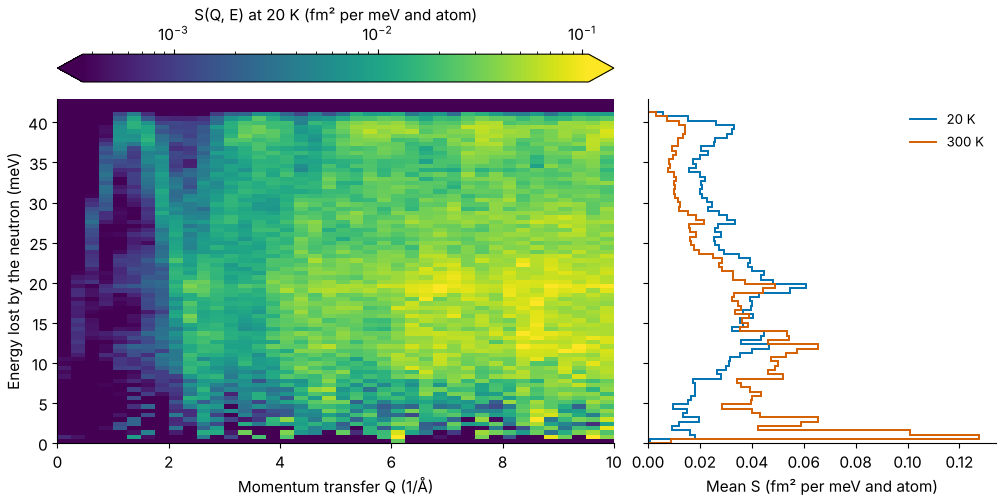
The coherent one-phonon scattering by a powder of F2 at 20 K (left, on a logarithmic scale), and its mean over Q from 2 to 10 1/Å at two temperatures (right). The speckle comes from sampling 100 vectors in each shell of Q.

These are the peaks of the mean spectrum at 20 K. A peak is a bin, 0.54 meV wide, that stands over three combined standard errors above the dip between it and any higher one. The search starts after the first bin that lies wholly above 0.1 THz, and at most the ten highest are listed.

| Energy (meV) | THz | S (fm² per meV and atom) | Standard error of S over ten batches of directions |
| --- | --- | --- | --- |
| 12.1 | 2.92 | 0.0467 | ±0.0016 |
| 19.6 | 4.73 | 0.0608 | ±0.0018 |
| 27.6 | 6.68 | 0.0334 | ±0.0009 |
| 39.4 | 9.53 | 0.0332 | ±0.0012 |

## Limits

As a test, six supercells were drawn from the harmonic phonons' own distribution of displacements, with zero-point motion. This is the rms force that the harmonic constants miss in them, as a share of the whole, at the first of 100, 300 and 600 K where it passes 40%. The test's supercell is smaller than the phonons', and has harmonic constants of its own. A large share need not shift an element's mean frequency much.

| T (K) | All atoms of F2 | Li | Ti | Zr |
| --- | --- | --- | --- | --- |
| 600 | 38% | 42% | 31% | 29% |

The bars cover the sampling alone. Incoherent scattering, absorption, scattering by several phonons and the modes' widths are left out, as is which Q and E an instrument can reach. For Li in F2 42% of the rms force isn't harmonic at 600 K, so that element's motion is rough from there.
